# Fermi surface and conduction: Ti2Si3Se9O, polymorph F1

The bands are VASP's, in r²SCAN, with a Hubbard U where the polymorph has one.

The nominal charges in Ti2Si3Se9O are Ti +4, Si +4, Se -2 and O -2.

## Fermi surface and conduction of Ti2Si3Se9O (F1)

The values are those of state F1-1, which stands for the polymorph.

The cell, in Å, is the one relaxed in r²SCAN+rVV10, with 30 atoms. Tensors are in its Cartesian frame.

```
    0.0000    -3.5652     0.0000
   -7.1037     1.7826    -0.0049
   -1.6992     1.7826   -28.3440
```

The density was found in r²SCAN without spin polarisation or U, in VASP, with plane waves to 500 eV on a 9×9×9 mesh. The levels were then calculated on a 16×16×16 mesh, at 1098 distinct points, and BoltzTraP2's Fourier series carried them to a 147×75×21 one. All that took 8472 s on 60 CPUs (AMD EPYC). These are the levels of the 6 bands that come nearest to the Fermi level, in eV from VASP's value of it, at the 120 points where one is nearest.

| k | Band 94 | Band 95 | Band 96 | Band 97 | Band 98 | Band 99 |
| --- | --- | --- | --- | --- | --- | --- |
| (0, 0, 0) | −0.609 | −0.435 | −0.086 | 0.043 | 0.443 | 0.500 |
| (0, 0, 0.062) | −0.609 | −0.435 | −0.086 | 0.043 | 0.443 | 0.500 |
| (0, 0, 0.125) | −0.609 | −0.435 | −0.086 | 0.043 | 0.443 | 0.500 |
| (0, 0, 0.188) | −0.609 | −0.435 | −0.086 | 0.043 | 0.443 | 0.500 |
| (0, 0, 0.25) | −0.609 | −0.435 | −0.086 | 0.043 | 0.443 | 0.501 |
| (0, 0, 0.312) | −0.609 | −0.435 | −0.086 | 0.043 | 0.443 | 0.501 |
| (0, 0, 0.375) | −0.609 | −0.435 | −0.086 | 0.043 | 0.443 | 0.501 |
| (0, 0, 0.438) | −0.609 | −0.435 | −0.086 | 0.043 | 0.443 | 0.501 |
| (0, 0, 0.5) | −0.609 | −0.435 | −0.086 | 0.043 | 0.443 | 0.501 |
| (0, 0.062, 0) | −0.606 | −0.433 | −0.085 | 0.046 | 0.446 | 0.506 |
| (0, 0.062, 0.062) | −0.606 | −0.433 | −0.085 | 0.046 | 0.446 | 0.506 |
| (0, −0.062, 0.062) | −0.606 | −0.433 | −0.085 | 0.046 | 0.446 | 0.506 |
| (0, 0.062, 0.125) | −0.606 | −0.433 | −0.085 | 0.046 | 0.446 | 0.506 |
| (0, −0.062, 0.125) | −0.606 | −0.433 | −0.085 | 0.046 | 0.446 | 0.506 |
| (0, 0.062, 0.188) | −0.606 | −0.433 | −0.085 | 0.046 | 0.446 | 0.506 |
| (0, −0.062, 0.188) | −0.606 | −0.433 | −0.085 | 0.046 | 0.446 | 0.506 |
| (0, 0.062, 0.25) | −0.606 | −0.433 | −0.085 | 0.046 | 0.446 | 0.506 |
| (0, −0.062, 0.25) | −0.606 | −0.433 | −0.085 | 0.046 | 0.446 | 0.506 |
| (0, 0.062, 0.312) | −0.606 | −0.433 | −0.085 | 0.046 | 0.446 | 0.506 |
| (0, −0.062, 0.312) | −0.606 | −0.433 | −0.085 | 0.046 | 0.446 | 0.506 |
| (0, 0.062, 0.375) | −0.606 | −0.433 | −0.085 | 0.046 | 0.446 | 0.506 |
| (0, −0.062, 0.375) | −0.606 | −0.433 | −0.085 | 0.046 | 0.446 | 0.506 |
| (0, 0.062, 0.438) | −0.606 | −0.433 | −0.085 | 0.046 | 0.446 | 0.506 |
| (0, −0.062, 0.438) | −0.606 | −0.433 | −0.085 | 0.046 | 0.446 | 0.506 |
| (0, 0.062, 0.5) | −0.606 | −0.433 | −0.085 | 0.046 | 0.446 | 0.506 |
| (0, 0.125, 0) | −0.599 | −0.429 | −0.084 | 0.056 | 0.456 | 0.520 |
| (0, 0.125, 0.062) | −0.599 | −0.429 | −0.084 | 0.056 | 0.456 | 0.520 |
| (0, −0.125, 0.062) | −0.599 | −0.429 | −0.084 | 0.056 | 0.456 | 0.520 |
| (0, 0.125, 0.125) | −0.599 | −0.429 | −0.084 | 0.056 | 0.456 | 0.520 |
| (0, −0.125, 0.125) | −0.599 | −0.429 | −0.084 | 0.056 | 0.456 | 0.520 |
| (0, 0.125, 0.188) | −0.599 | −0.429 | −0.084 | 0.056 | 0.456 | 0.520 |
| (0, −0.125, 0.188) | −0.599 | −0.429 | −0.084 | 0.056 | 0.456 | 0.520 |
| (0, 0.125, 0.25) | −0.599 | −0.429 | −0.084 | 0.056 | 0.456 | 0.520 |
| (0, −0.125, 0.25) | −0.599 | −0.429 | −0.084 | 0.056 | 0.456 | 0.520 |
| (0, 0.125, 0.312) | −0.599 | −0.429 | −0.084 | 0.056 | 0.456 | 0.520 |
| (0, −0.125, 0.312) | −0.599 | −0.429 | −0.084 | 0.056 | 0.456 | 0.520 |
| (0, 0.125, 0.375) | −0.599 | −0.429 | −0.084 | 0.056 | 0.456 | 0.520 |
| (0, −0.125, 0.375) | −0.599 | −0.429 | −0.084 | 0.056 | 0.456 | 0.520 |
| (0, 0.125, 0.438) | −0.599 | −0.429 | −0.084 | 0.056 | 0.456 | 0.520 |
| (0, −0.125, 0.438) | −0.599 | −0.429 | −0.084 | 0.056 | 0.456 | 0.520 |
| (0, 0.125, 0.5) | −0.599 | −0.429 | −0.084 | 0.056 | 0.456 | 0.520 |
| (0, 0.438, 0) | −0.540 | −0.402 | −0.069 | 0.116 | 0.505 | 0.571 |
| (0, 0.5, 0) | −0.537 | −0.401 | −0.069 | 0.118 | 0.507 | 0.572 |
| (0, 0.5, 0.062) | −0.537 | −0.401 | −0.069 | 0.118 | 0.507 | 0.572 |
| (0, −0.438, 0.062) | −0.540 | −0.402 | −0.069 | 0.116 | 0.505 | 0.571 |
| (0, 0.5, 0.125) | −0.537 | −0.401 | −0.069 | 0.118 | 0.507 | 0.572 |
| (0, −0.438, 0.125) | −0.540 | −0.402 | −0.069 | 0.116 | 0.505 | 0.571 |
| (0, 0.438, 0.188) | −0.540 | −0.402 | −0.069 | 0.116 | 0.505 | 0.571 |
| (0, 0.5, 0.188) | −0.537 | −0.401 | −0.069 | 0.118 | 0.507 | 0.572 |
| (0, −0.438, 0.188) | −0.540 | −0.402 | −0.069 | 0.116 | 0.505 | 0.571 |
| (0, 0.438, 0.25) | −0.540 | −0.402 | −0.069 | 0.116 | 0.505 | 0.571 |
| (0, 0.5, 0.25) | −0.537 | −0.401 | −0.069 | 0.118 | 0.507 | 0.572 |
| (0, −0.438, 0.25) | −0.540 | −0.402 | −0.069 | 0.116 | 0.505 | 0.571 |
| (0, 0.438, 0.312) | −0.540 | −0.402 | −0.069 | 0.116 | 0.505 | 0.571 |
| (0, 0.5, 0.312) | −0.537 | −0.401 | −0.069 | 0.118 | 0.507 | 0.572 |
| (0, −0.438, 0.312) | −0.540 | −0.402 | −0.069 | 0.116 | 0.505 | 0.571 |
| (0, 0.438, 0.375) | −0.540 | −0.402 | −0.069 | 0.116 | 0.505 | 0.571 |
| (0, 0.5, 0.375) | −0.537 | −0.401 | −0.069 | 0.118 | 0.507 | 0.572 |
| (0, −0.438, 0.375) | −0.540 | −0.402 | −0.069 | 0.116 | 0.505 | 0.571 |
| (0, 0.438, 0.438) | −0.540 | −0.402 | −0.069 | 0.116 | 0.505 | 0.571 |
| (0, 0.5, 0.438) | −0.537 | −0.401 | −0.069 | 0.118 | 0.507 | 0.572 |
| (0, −0.438, 0.438) | −0.540 | −0.402 | −0.069 | 0.116 | 0.505 | 0.571 |
| (0, 0.438, 0.5) | −0.540 | −0.402 | −0.069 | 0.116 | 0.505 | 0.571 |
| (0, 0.5, 0.5) | −0.537 | −0.401 | −0.069 | 0.118 | 0.507 | 0.572 |
| (0, 0.438, 0.062) | −0.540 | −0.402 | −0.070 | 0.116 | 0.505 | 0.571 |
| (0, 0.438, 0.125) | −0.540 | −0.402 | −0.070 | 0.116 | 0.505 | 0.571 |
| (0, 0.188, 0) | −0.587 | −0.423 | −0.081 | 0.071 | 0.468 | 0.536 |
| (0, 0.375, 0) | −0.548 | −0.405 | −0.071 | 0.109 | 0.500 | 0.568 |
| (0, 0.188, 0.062) | −0.587 | −0.423 | −0.081 | 0.071 | 0.468 | 0.536 |
| (0, 0.375, 0.062) | −0.548 | −0.405 | −0.071 | 0.109 | 0.500 | 0.568 |
| (0, −0.375, 0.062) | −0.548 | −0.405 | −0.071 | 0.109 | 0.500 | 0.568 |
| (0, −0.188, 0.062) | −0.587 | −0.423 | −0.081 | 0.071 | 0.468 | 0.536 |
| (0, 0.188, 0.125) | −0.587 | −0.423 | −0.081 | 0.071 | 0.468 | 0.536 |
| (0, 0.375, 0.125) | −0.548 | −0.405 | −0.071 | 0.109 | 0.500 | 0.568 |
| (0, −0.375, 0.125) | −0.548 | −0.405 | −0.071 | 0.109 | 0.500 | 0.568 |
| (0, −0.188, 0.125) | −0.587 | −0.423 | −0.081 | 0.071 | 0.468 | 0.536 |
| (0, 0.188, 0.188) | −0.587 | −0.423 | −0.081 | 0.071 | 0.468 | 0.536 |
| (0, 0.375, 0.188) | −0.548 | −0.405 | −0.071 | 0.109 | 0.500 | 0.568 |
| (0, −0.375, 0.188) | −0.548 | −0.405 | −0.071 | 0.109 | 0.500 | 0.568 |
| (0, −0.188, 0.188) | −0.587 | −0.423 | −0.081 | 0.071 | 0.468 | 0.536 |
| (0, 0.188, 0.25) | −0.587 | −0.423 | −0.081 | 0.071 | 0.468 | 0.536 |
| (0, 0.375, 0.25) | −0.548 | −0.405 | −0.071 | 0.109 | 0.500 | 0.568 |
| (0, −0.375, 0.25) | −0.548 | −0.405 | −0.071 | 0.109 | 0.500 | 0.568 |
| (0, −0.188, 0.25) | −0.587 | −0.423 | −0.081 | 0.071 | 0.468 | 0.536 |
| (0, 0.188, 0.312) | −0.587 | −0.423 | −0.081 | 0.071 | 0.468 | 0.536 |
| (0, 0.375, 0.312) | −0.548 | −0.405 | −0.071 | 0.109 | 0.500 | 0.568 |
| (0, −0.375, 0.312) | −0.548 | −0.405 | −0.071 | 0.109 | 0.500 | 0.568 |
| (0, −0.188, 0.312) | −0.587 | −0.423 | −0.081 | 0.071 | 0.468 | 0.536 |
| (0, 0.188, 0.375) | −0.587 | −0.423 | −0.081 | 0.071 | 0.468 | 0.536 |
| (0, 0.375, 0.375) | −0.548 | −0.405 | −0.071 | 0.109 | 0.500 | 0.568 |
| (0, −0.375, 0.375) | −0.548 | −0.405 | −0.071 | 0.109 | 0.500 | 0.568 |
| (0, −0.188, 0.375) | −0.587 | −0.423 | −0.081 | 0.071 | 0.468 | 0.536 |
| (0, 0.188, 0.438) | −0.587 | −0.423 | −0.081 | 0.071 | 0.468 | 0.536 |
| (0, 0.375, 0.438) | −0.548 | −0.405 | −0.071 | 0.109 | 0.500 | 0.568 |
| (0, −0.375, 0.438) | −0.548 | −0.405 | −0.071 | 0.109 | 0.500 | 0.568 |
| (0, −0.188, 0.438) | −0.587 | −0.423 | −0.081 | 0.071 | 0.468 | 0.536 |
| (0, 0.188, 0.5) | −0.587 | −0.423 | −0.081 | 0.071 | 0.468 | 0.536 |
| (0, 0.375, 0.5) | −0.548 | −0.405 | −0.071 | 0.109 | 0.500 | 0.568 |
| (0, 0.312, 0) | −0.560 | −0.410 | −0.074 | 0.099 | 0.492 | 0.562 |
| (0, 0.312, 0.062) | −0.560 | −0.410 | −0.074 | 0.099 | 0.492 | 0.562 |
| (0, −0.312, 0.062) | −0.560 | −0.410 | −0.074 | 0.099 | 0.492 | 0.562 |
| (0, 0.312, 0.125) | −0.560 | −0.410 | −0.074 | 0.099 | 0.492 | 0.562 |
| (0, −0.312, 0.125) | −0.560 | −0.410 | −0.074 | 0.099 | 0.492 | 0.562 |
| (0, 0.312, 0.188) | −0.560 | −0.410 | −0.074 | 0.099 | 0.492 | 0.562 |
| (0, −0.312, 0.188) | −0.560 | −0.410 | −0.074 | 0.099 | 0.492 | 0.562 |
| (0, 0.312, 0.25) | −0.560 | −0.410 | −0.074 | 0.099 | 0.492 | 0.562 |
| (0, −0.312, 0.25) | −0.560 | −0.410 | −0.074 | 0.099 | 0.492 | 0.562 |
| (0, 0.312, 0.312) | −0.560 | −0.410 | −0.074 | 0.099 | 0.492 | 0.562 |
| (0, −0.312, 0.312) | −0.560 | −0.410 | −0.074 | 0.099 | 0.492 | 0.562 |
| (0, 0.312, 0.375) | −0.560 | −0.410 | −0.074 | 0.099 | 0.492 | 0.562 |
| (0, −0.312, 0.375) | −0.560 | −0.410 | −0.074 | 0.099 | 0.492 | 0.562 |
| (0, 0.312, 0.438) | −0.560 | −0.410 | −0.074 | 0.099 | 0.492 | 0.562 |
| (0, −0.312, 0.438) | −0.560 | −0.410 | −0.074 | 0.099 | 0.492 | 0.562 |
| (0, 0.312, 0.5) | −0.560 | −0.410 | −0.074 | 0.099 | 0.492 | 0.562 |
| (0, 0.25, 0) | −0.574 | −0.416 | −0.077 | 0.086 | 0.481 | 0.551 |
| (0, 0.25, 0.062) | −0.574 | −0.416 | −0.077 | 0.086 | 0.481 | 0.551 |
| (0, −0.25, 0.062) | −0.574 | −0.416 | −0.077 | 0.086 | 0.481 | 0.551 |
| (0, 0.25, 0.125) | −0.574 | −0.416 | −0.077 | 0.086 | 0.481 | 0.551 |
| (0, −0.25, 0.125) | −0.574 | −0.416 | −0.077 | 0.086 | 0.481 | 0.551 |
| (0, −0.25, 0.188) | −0.574 | −0.416 | −0.077 | 0.086 | 0.481 | 0.551 |

For the density VASP printed:

```
       N       E                     dE             d eps       ncg     rms          rms(c)
DAV:   1    -0.414097041754E+03   -0.41410E+03   -0.79409E+00 94410   0.173E+01    0.665E+00
DAV:   2    -0.414597288527E+03   -0.50025E+00   -0.95232E+00 94425   0.225E+01    0.937E+00
DAV:   3    -0.413176573024E+03    0.14207E+01   -0.55036E+00 95085   0.163E+01    0.339E+00
DAV:   4    -0.413117169602E+03    0.59403E-01   -0.55035E-01 97590   0.442E+00    0.220E+00
DAV:   5    -0.413138804287E+03   -0.21635E-01   -0.51816E-01 96375   0.350E+00    0.142E+00
DAV:   6    -0.413131327336E+03    0.74770E-02   -0.81591E-01 94290   0.304E+00    0.942E-01
DAV:   7    -0.413116882781E+03    0.14445E-01   -0.64952E-02 86085   0.183E+00    0.410E-01
DAV:   8    -0.413112474104E+03    0.44087E-02   -0.16031E-02103395   0.852E-01    0.273E-01
DAV:   9    -0.413108104073E+03    0.43700E-02   -0.38515E-03 97935   0.568E-01    0.151E-01
DAV:  10    -0.413107608113E+03    0.49596E-03   -0.40335E-03 96705   0.447E-01    0.646E-02
DAV:  11    -0.413107839624E+03   -0.23151E-03   -0.28049E-03 73905   0.151E-01    0.581E-02
DAV:  12    -0.413107796389E+03    0.43235E-04   -0.94292E-05 48705   0.854E-02    0.387E-02
DAV:  13    -0.413107790499E+03    0.58898E-05   -0.13957E-04 50790   0.688E-02    0.173E-02
DAV:  14    -0.413107797412E+03   -0.69128E-05   -0.58900E-05 39975   0.101E-01    0.134E-02
DAV:  15    -0.413107794487E+03    0.29248E-05   -0.34594E-05 37005   0.565E-02
   1 F= -.41310779E+03 E0= -.41310451E+03  d E =-.657645E-02
```

### The bands near the Fermi level

Counting the electrons on the fine mesh at 300 K puts the Fermi level −1 meV from VASP's. The sheets are:

| Band | Share of the zone filled | States per eV and cell | Speed (10⁶ m/s) | Width (eV) |
| --- | --- | --- | --- | --- |
| 96 | 0.997 | 0.237 | 0.091 | 0.74 |
| 97 | 0.003 | 0.228 | 0.11 | 0.36 |

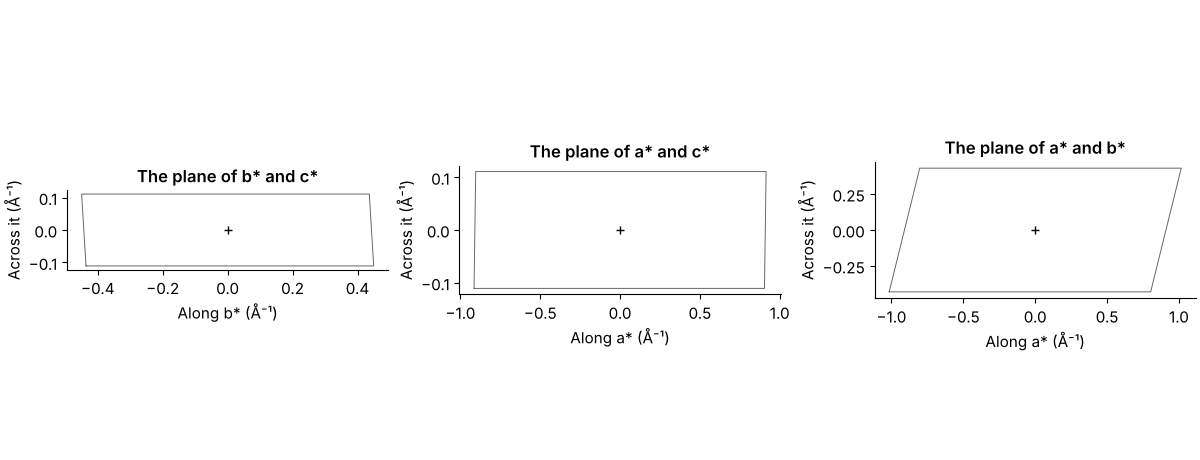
The surface at the chemical potential for 300 K in the bands of Ti2Si3Se9O (F1), cut by three planes through Γ, which the cross marks. The grey outline is one cell of the reciprocal lattice, whose a*, b* and c* lie along the Cartesian directions (−0.24, −0.97, −0.05), (−1.00, 0.00, 0.06) and (0.00, 0.00, −1.00). A long, thin plane is stretched, so its two axes have different scales. No sheet crosses a plane that is empty. Colours tell the bands apart.

### Conduction

With one time τ between collisions, σ/τ = e² ∑ vv (−∂f/∂E) over a unit volume. At 300 K, in 10¹⁹ S/(m s), it is:

```
    0.005     0.000     0.000
    0.000     0.099     0.000
    0.000     0.000     0.000
```

Each principal value gives a plasma energy ħ√(σ/τε₀). With one free path λ instead, σ/λ is the same sum with each term over its speed. In 10¹⁴ S/m² it is:

```
    0.007     0.000     0.000
    0.000     0.080     0.000
    0.000     0.000     0.000
```

2 bands are partly filled at 300 K, with 0.015 states per eV and atom and a root mean square speed of 0.10×10⁶ m/s. The unscreened plasma energies along the principal axes are under 0.01, 0.049 and 0.22 eV. The product of the resistivity and the free path is 3500×10⁻¹⁶ Ω m², the inverse of the mean σ/λ, which is for grains side by side.

| T (K) | Fermi level (meV) | States per eV and atom | σ/τ (S/(m s)) | σ/τ on the coarser mesh | S (μV/K) | S on the coarser mesh |
| --- | --- | --- | --- | --- | --- | --- |
| 300 | −1 | 0.0155 | 3.48×10¹⁷ | 3.50×10¹⁷ | −34.2 | −34.9 |
| 600 | 0 | 0.0389 | 1.61×10¹⁸ | 1.60×10¹⁸ | −24.8 | −22.7 |
| 900 | −13 | 0.0559 | 2.80×10¹⁸ | 2.76×10¹⁸ | −5.1 | −1.9 |

### Limits

The electrons exactly fill a set of bands, whose top lies 0.112 eV below the next band's bottom among the calculated points. So at 0 K there is little or no Fermi surface, and these values are those of carriers that heat excites. No band at the Fermi level is wider than 0.74 eV and its electrons are slow, so their repulsion or a distortion may localise them. The crystal conducts over twenty times worse along (0.00, 0.00, 1.00) than across it, so band transport hardly applies that way. A mesh twice as coarse, on the same density, changes the mean σ/τ by under 1%, and a Fourier series smooths the places where bands cross. Spin–orbit coupling is left out. The time between collisions wasn't calculated, since that needs the coupling to phonons, so no resistivity is predicted. One time for all carriers often gives a metal's Seebeck coefficient the wrong sign.
